# The orderings of Lu3B8Sb5O24 on framework F2

The nominal charges in Lu3B8Sb5O24 are Lu +3, B +3, Sb +3 and O -2. This lists ways in which its elements can be arranged on one framework, each relaxed, atoms and cell together. These energies come from a learned interatomic potential, not from DFT, and are for static structures at zero pressure.

Framework F2 was taken from state S4. In its cell of 40 atoms, Sb and Lu share sites, which gives 56 arrangements. With the shared sites taken as alike it has space group P21, and 4 symmetry operations map the cell on itself. Symmetry leaves 14 distinct ones, and all were relaxed.

The mean cell, in Å and degrees: a 6.429, b 6.444, c 10.345, α 88.4, β 88.6, γ 81.2
Its other atoms, in fractional coordinates:
B 0.506 0.289 0.933
B 0.709 0.989 0.069
B 0.526 0.750 0.574
B 0.250 0.975 0.429
B 0.005 0.790 0.931
B 0.210 0.494 0.068
B 0.019 0.251 0.572
B 0.751 0.481 0.427
O 0.183 0.892 0.891
O 0.608 0.812 0.103
O 0.621 0.910 0.635
O 0.584 0.396 0.368
O 0.471 0.158 0.824
O 0.839 0.043 0.174
O 0.386 0.678 0.675
O 0.307 0.122 0.328
O 0.422 0.815 0.455
O 0.179 0.072 0.550
O 0.530 0.157 0.050
O 0.832 0.961 0.950
O 0.686 0.400 0.911
O 0.107 0.318 0.108
O 0.121 0.411 0.623
O 0.095 0.870 0.372
O 0.953 0.657 0.826
O 0.350 0.537 0.171
O 0.873 0.195 0.677
O 0.824 0.621 0.324
O 0.914 0.306 0.452
O 0.700 0.588 0.545
O 0.040 0.667 0.050
O 0.328 0.457 0.947
The shared sites:
1 0.497 0.784 0.850
2 0.229 0.010 0.146
3 0.542 0.224 0.640
4 0.784 0.943 0.353
5 0.990 0.293 0.851
6 0.714 0.497 0.149
7 0.047 0.730 0.644
8 0.268 0.457 0.352

Each line gives the elements on the shared sites in that order, the space group before relaxing if it isn't P1, the number of arrangements that symmetry makes the same as this one, the relaxed volume in Å³/atom, and the energy in meV per atom above the lowest state of Lu3B8Sb5O24 that the search found. 

Sb Sb Sb Lu Lu Sb Sb Lu, ×4, 10.90, +34.0
Sb Sb Lu Lu Sb Sb Sb Lu, ×4, 10.48, +4.5
Sb Sb Sb Lu Lu Lu Sb Sb, ×4, 10.72, +32.3
Sb Sb Sb Lu Lu Sb Lu Sb, ×4, 10.56, +33.1
Lu Sb Lu Sb Lu Sb Sb Sb, ×4, 10.49, +28.6
Lu Sb Sb Lu Lu Sb Sb Sb, ×4, 10.53, +40.0
Sb Sb Lu Lu Lu Sb Sb Sb, ×4, 10.62, +41.9
Sb Sb Lu Sb Lu Sb Lu Sb, ×4, 10.60, +32.8
Sb Sb Lu Sb Lu Lu Sb Sb, ×4, 10.50, +42.4
Sb Sb Lu Sb Lu Sb Sb Lu, ×4, 10.87, +42.4
Lu Sb Lu Sb Sb Lu Sb Sb, ×4, 10.64, +30.7
Sb Lu Sb Sb Lu Lu Sb Sb, ×4, 10.48, +4.5
Sb Lu Sb Lu Lu Sb Sb Sb, ×4, 10.41, +37.0
Lu Sb Lu Lu Sb Sb Sb Sb, ×4, 10.83, +33.9

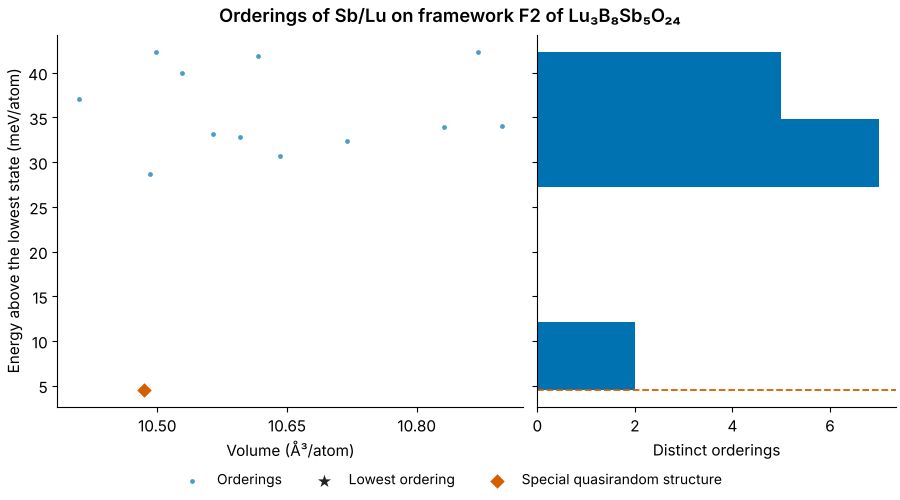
The 14 distinct orderings of Sb/Lu in the 40-atom cell of framework F2 lie from +4.5 to +42.4 meV/atom once relaxed. The special quasirandom structure lies at +4.5. The mean over all arrangements is +31.3.
